# Local structure and the atoms' vibrations: MnSnN6O18, polymorph S1

The nominal charges in MnSnN6O18 are Mn +4, Sn +2, N +5 and O -2.

The phonons here are calculated in the learned interatomic potential that was used for the structure search.

Total scattering and X-ray absorption fine structure see distances between atoms, blurred by vibration. Neighbours tend to move together, so the blur is less than their separate motions would give. For two atoms joined by the unit vector d, the mean square relative displacement is σ² = d·U₁·d + d·U₂·d − 2⟨(d·u₁)(d·u₂)⟩, where U is an atom's own mean square displacement and the last term is summed over all the phonons with their phases.

## Polymorph S1

The phonons are the learned potential's, from a supercell of 3588 atoms and a mesh of 10×8×8 wave vectors. Distances are those of its static structure, with no thermal expansion.

### Near contacts

Each row is a set of contacts that symmetry makes equal, in the first shell of its two elements. Two elements are listed if their shortest distance is within 1.25 times the larger of their nearest-neighbour distances. A shell ends at the widest gap in their distances that begins within 1.35 times the shortest. σ² is in Å². The last column is the share of the two atoms' separate motion at 300 K that their moving together removes.

| Pair | Length (Å) | In the primitive cell | σ² at 20 K | σ² at 100 K | σ² at 200 K | σ² at 300 K | σ² at 450 K | σ² at 600 K | Correlation |
| --- | --- | --- | --- | --- | --- | --- | --- | --- | --- |
| N–O | 1.193 | 3 | 0.0014 | 0.0014 | 0.0014 | 0.0014 | 0.0015 | 0.0015 | 94% |
| N–O | 1.196 | 3 | 0.0015 | 0.0015 | 0.0015 | 0.0015 | 0.0015 | 0.0015 | 94% |
| N–O | 1.242 | 3 | 0.0017 | 0.0017 | 0.0017 | 0.0017 | 0.0017 | 0.0019 | 92% |
| N–O | 1.252 | 3 | 0.0017 | 0.0017 | 0.0017 | 0.0017 | 0.0018 | 0.0019 | 94% |
| N–O | 1.323 | 3 | 0.0021 | 0.0021 | 0.0021 | 0.0022 | 0.0024 | 0.0026 | 90% |
| N–O | 1.332 | 3 | 0.0022 | 0.0022 | 0.0022 | 0.0023 | 0.0024 | 0.0027 | 91% |
| Mn–O | 2.169 | 3 | 0.0039 | 0.0042 | 0.0054 | 0.0071 | 0.0099 | 0.0128 | 73% |
| Mn–O | 2.173 | 3 | 0.0038 | 0.0041 | 0.0052 | 0.0068 | 0.0094 | 0.0122 | 72% |
| Sn–O | 2.058 | 3 | 0.0023 | 0.0023 | 0.0026 | 0.0031 | 0.0039 | 0.0049 | 85% |
| Sn–O | 2.063 | 3 | 0.0023 | 0.0023 | 0.0026 | 0.0031 | 0.0040 | 0.0050 | 84% |

Where a shell is narrow, a measurement sees its thermal σ² and the static variance of its lengths added together. By kind, and split at any gap of over 0.2 Å, these are:

| Pair | Contacts in the primitive cell | Mean length (Å) | Static variance (Å²) | Thermal σ² at 20 K (Å²) | At 300 K | Range of lengths (Å) | Range of σ² at 300 K |
| --- | --- | --- | --- | --- | --- | --- | --- |
| N–O | 18 | 1.256 | 0.0030 | 0.0018 | 0.0018 | 1.193 to 1.332 | 0.0014 to 0.0023 |
| Mn–O | 6 | 2.171 | 0.0000 | 0.0038 | 0.0070 | 2.169 to 2.173 | 0.0068 to 0.0071 |
| Sn–O | 6 | 2.060 | 0.0000 | 0.0023 | 0.0031 | 2.058 to 2.063 | 0.0031 to 0.0031 |

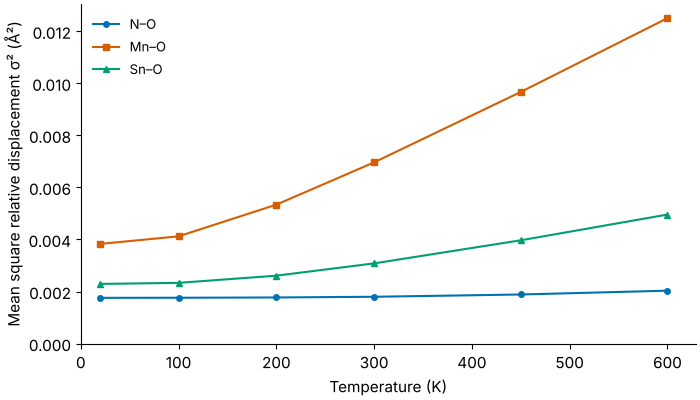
The mean σ² of each kind of near contact in S1. A stiff bond has a small value that rises slowly.

### Pair distribution

Every pair within 13.5 Å adds a Gaussian of variance σ² at its distance. With ρᵢⱼ(r) the pairs of two elements per Å and per atom, each counted from both of its atoms, ρ the atoms per Å³ and w an element's weight, G(r) = Σ wᵢ·wⱼ·ρᵢⱼ(r)/(⟨w⟩²·r) − 4πr·ρ. Here ρ = 1/11.466. For X-rays w is taken as the atomic number, and for neutrons it is the natural element's scattering length in pymatgen's table. That length is negative for Mn, whose pairs with the other elements give negative peaks. At 300 K, in 1/Å²:

| r (Å) | X-rays | neutrons |
| --- | --- | --- |
| 1.20 | 2.03 | 6.98 |
| 1.30 | 0.87 | 4.27 |
| 1.40 | −1.05 | −0.34 |
| 1.50 | −1.64 | −1.64 |
| 1.60 | −1.75 | −1.75 |
| 1.70 | −1.86 | −1.86 |
| 1.80 | −1.97 | −1.97 |
| 1.90 | −1.96 | −2.06 |
| 2.00 | 1.73 | −1.41 |
| 2.10 | 5.19 | 0.01 |
| 2.20 | 2.38 | 0.71 |
| 2.30 | −1.76 | −2.43 |
| 2.40 | −2.56 | −2.60 |
| 2.50 | −2.63 | −2.59 |
| 2.60 | −2.48 | −2.34 |
| 2.70 | −1.99 | −1.57 |
| 2.80 | −0.91 | −0.06 |
| 2.90 | 1.93 | 2.18 |
| 3.00 | 4.54 | 3.41 |
| 3.10 | 3.15 | 2.36 |
| 3.20 | 2.27 | 1.60 |
| 3.30 | 0.65 | 0.47 |
| 3.40 | −1.12 | −0.72 |
| 3.50 | −2.18 | −1.09 |
| 3.60 | −2.54 | −0.55 |
| 3.70 | −2.44 | 0.25 |
| 3.80 | −2.08 | 0.74 |
| 3.90 | −0.99 | 0.73 |
| 4.00 | 0.67 | 0.46 |
| 4.10 | 0.45 | 0.03 |
| 4.20 | −0.24 | −0.36 |
| 4.30 | −0.64 | −0.54 |
| 4.40 | −0.58 | −0.40 |
| 4.50 | 0.17 | 0.34 |
| 4.60 | 1.28 | 1.39 |
| 4.70 | 1.85 | 1.80 |
| 4.80 | 1.35 | 1.32 |
| 4.90 | 0.42 | 0.77 |
| 5.00 | −0.01 | 0.43 |
| 5.10 | 0.28 | 0.47 |
| 5.20 | 1.07 | 0.66 |
| 5.30 | 2.29 | 0.31 |
| 5.40 | 2.43 | −0.53 |
| 5.50 | 0.81 | −1.50 |
| 5.60 | −0.64 | −2.31 |
| 5.70 | −1.21 | −2.72 |
| 5.80 | −1.33 | −2.25 |
| 5.90 | −1.23 | −0.85 |
| 6.00 | −1.22 | 0.25 |
| 6.10 | −1.57 | 0.19 |
| 6.20 | −2.18 | −0.54 |
| 6.30 | −2.60 | −1.19 |
| 6.40 | −2.13 | −1.17 |
| 6.50 | −0.82 | −0.68 |
| 6.60 | 0.51 | −0.24 |
| 6.70 | 1.33 | 0.24 |
| 6.80 | 1.66 | 1.22 |
| 6.90 | 1.77 | 2.48 |
| 7.00 | 1.62 | 3.03 |
| 7.10 | 1.16 | 2.48 |
| 7.20 | 0.82 | 1.50 |
| 7.30 | 0.69 | 0.70 |
| 7.40 | 0.24 | 0.16 |
| 7.50 | −0.76 | −0.21 |
| 7.60 | −1.70 | −0.53 |
| 7.70 | −2.07 | −0.97 |
| 7.80 | −2.04 | −1.50 |
| 7.90 | −1.71 | −1.54 |
| 8.00 | −0.57 | −0.59 |

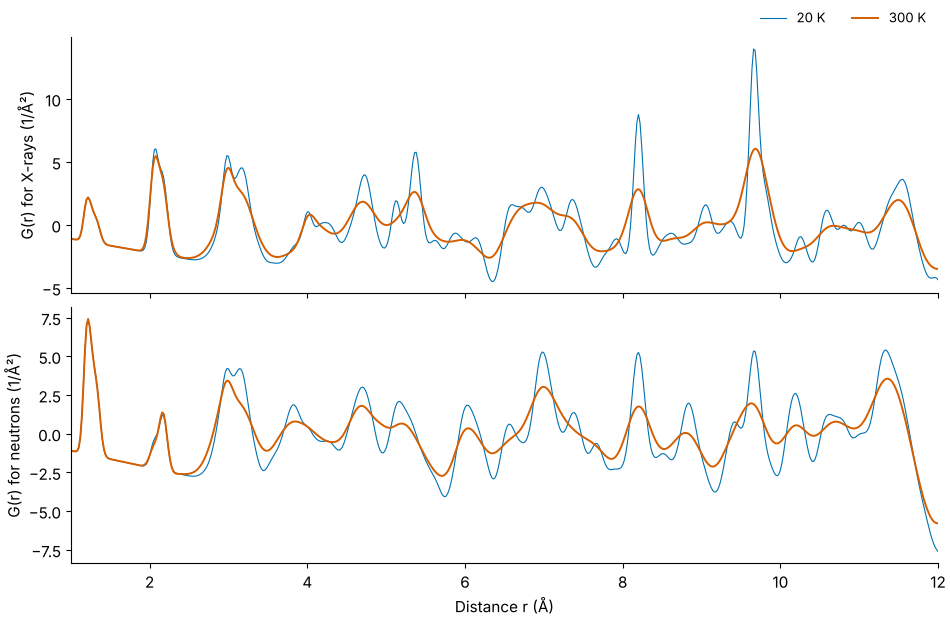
The reduced pair distribution function of S1 at 20 and 300 K, weighted for X-rays and for neutrons. The peaks' widths come from harmonic vibration alone, with no instrument's blur.

### Kinetic energies and isotopes

An atom's kinetic energy K is half of its share of every mode's energy, and its mean force constant is its mass times its mean square angular frequency. K exceeds the classical 3kT/2 by an amount that, when hot, goes as the force constant over the mass, so among one element's sites the stiffest draws the heavy isotopes most. Modes too soft to count elsewhere are given their classical energy here. For a nominal isotope one unit heavier than the element's mean mass m, whether or not it has one, ln β = (K/kT − 3/2)/(m + 1), to first order in the mass. For the first site below at 300 K that is (94.639/25.852 − 1.5)/(14.01 + 1) = 143.99×10⁻³. Between two phases at equilibrium the difference of their 1000 ln β is the vibrational part of the fractionation, per thousand. In the heaviest elements the nucleus's size matters more.

| Element | Atoms | Nearest neighbour (Å) | K at 20 K (meV) | K at 300 K | K at 600 K | Force constant (N/m) | 1000 ln β at 300 K | At 600 K |
| --- | --- | --- | --- | --- | --- | --- | --- | --- |
| N | 3 | 1.193 | 87.475 | 94.639 | 114.402 | 954 | 143.99 | 47.49 |
| N | 3 | 1.196 | 87.312 | 94.508 | 114.343 | 954 | 143.65 | 47.41 |
| O | 3 | 1.193 | 46.305 | 63.987 | 93.820 | 476 | 57.36 | 18.50 |
| O | 3 | 1.252 | 45.800 | 61.449 | 91.377 | 387 | 51.59 | 15.72 |
| O | 3 | 1.196 | 46.462 | 63.880 | 93.717 | 472 | 57.12 | 18.39 |
| O | 3 | 1.242 | 46.231 | 61.858 | 91.753 | 400 | 52.52 | 16.15 |
| O | 3 | 1.332 | 45.877 | 59.642 | 89.617 | 326 | 47.48 | 13.72 |
| O | 3 | 1.323 | 46.620 | 60.168 | 89.993 | 337 | 48.67 | 14.15 |
| Mn | 1 | 2.169 | 16.708 | 41.808 | 79.124 | 139 | 2.10 | 0.54 |
| Sn | 1 | 2.058 | 17.861 | 42.865 | 79.714 | 416 | 1.32 | 0.35 |

## Limits

As a test, six supercells were drawn from the harmonic phonons' own distribution of displacements, with zero-point motion. This is the rms force that the harmonic constants miss in them, as a share of the whole, at the first of 100, 300 and 600 K where it passes 40%. The test's supercell is smaller than the phonons', and has harmonic constants of its own. A large share need not shift an element's mean frequency much.

| T (K) | All atoms of S1 | N | O | Mn | Sn |
| --- | --- | --- | --- | --- | --- |
| 600 | 48% | 35% | 56% | 45% | 31% |

The motion is harmonic, so the peaks are symmetric. These values have no error bar of their own. The potential has no spins, so magnetic order, its heat capacity and its coupling to the lattice are left out. In S1 48% of the rms force at 600 K isn't harmonic, so its values at that temperature and above are rough. No separate long-range electric term is added to the phonons, so the splitting of longitudinal from transverse optical modes is missing at Γ and rough near it.
